# Band edges against the vacuum: Li5H2NO2, polymorph S26

The nominal charges in Li5H2NO2 are Li +1, H +1, N -3 and O -2.

## Set-up

The slabs are cut from polymorph S26, as DFT relaxed it. The slabs are those of the surface energies, with the same indices.

A crystal's levels have no zero of their own, so a slab ties them to the vacuum. A thin slab's own levels are moved by its faces and by confinement, so the crystal's edges are carried into it instead, by the potential at the cores of the atoms in its middle. The ionisation energy runs from the valence top to the vacuum, and the electron affinity from the conduction bottom. Both depend on the face, through its dipole.

## The crystal

In r²SCAN+rVV10 on a 5×4×2 mesh, VASP printed the potential at each atom's core, and the levels at the k-points of the two edges:

```
 average (electrostatic) potential at core
       1 -36.5476       2 -37.3404       3 -36.6078       4 -37.3133       5 -36.5465
       6 -37.3125       7 -36.5441       8 -37.3323       9 -36.6079      10 -37.2356
      11 -36.5473      12 -37.2525      13 -42.5879      14 -41.2643      15 -41.4955
      16 -42.2014      17 -41.7598      18 -41.1782      19 -42.1257      20 -42.5247
      21 -41.7277      22 -41.7498      23 -42.5796      24 -42.3440      25 -41.5065
      26 -42.1824      27 -41.7550      28 -41.4789      29 -42.1742      30 -42.9378
      31 -41.6373      32 -41.8388      33 -42.5326      34 -41.2589      35 -41.2179
      36 -42.0950      37 -41.4696      38 -41.1751      39 -42.1394      40 -42.5650
      41 -41.7113      42 -41.7149      43-123.9806      44-123.1967      45-124.0879
      46-123.2348      47-124.1021      48-123.2357      49-120.1832      50-120.5611
      51-120.9614      52-120.0097      53-120.1231      54-120.5436      55-120.9765
      56-119.7175      57-120.1102      58-120.5595      59-120.9895      60-119.7159

 k-point     1 :       0.0000    0.0000    0.0000
  band No.  band energies     occupation 
    100       0.6870      2.00000
    101       0.7030      2.00000
    102       0.9023      2.00000
    103       4.9109      0.00000
    104       6.0076      0.00000
    105       6.5986      0.00000
```

The highest filled level is 0.902 eV and the lowest empty one 4.911, on the crystal's own zero. The band structure of this state, which has more k-points and is given with its DFT results, found its top 0.000 eV above the mesh's, so at 0.902 eV, and a gap of 4.009.

## The (001) face

The slab has 60 atoms in 1 repeat of the crystal, and as cut is 13.5 Å thick. No thicker one was run in DFT.

This is VASP's electrostatic energy of an electron, averaged over planes, on the slab's own zero. Each pair is a height above the slab's middle in Å and the energy in eV.

```
−13.29 4.366; −12.79 4.366; −12.29 4.364; −11.79 4.363; −11.29 4.362; −10.79 4.360; −10.29 4.357; −9.79 4.355; −9.29 4.351; −8.79 4.342; −8.29 4.310; −7.79 4.161; −7.29 3.367; −6.79 0.440; −6.29 −3.807; −5.79 −2.760; −5.29 −1.290; −4.79 −2.158; −4.29 −0.044; −3.79 −4.678; −3.29 −0.062; −2.79 −2.086; −2.29 −1.134; −1.79 −2.945; −1.29 −2.714; −0.79 −0.669; −0.29 −2.832; 0.21 −1.145; 0.71 −5.534; 1.21 −0.845; 1.71 −2.640; 2.21 −2.726; 2.71 −2.631; 3.21 −5.507; 3.71 −1.369; 4.21 −2.891; 4.71 −0.929; 5.21 −3.681; 5.71 −7.809; 6.21 −2.802; 6.71 −0.487; 7.21 0.372; 7.71 0.655; 8.21 0.733; 8.71 0.756; 9.21 0.763; 9.71 0.767; 10.21 0.769; 10.71 0.771; 11.21 0.773; 11.71 0.774; 12.21 0.776; 12.71 0.777; 13.21 0.777
```

The vacuum level, read 1.5 Å from the cell's edge, is 4.364 eV below the slab and 0.776 above it. It changes by 0.002 eV over the next 0.7 Å inward.

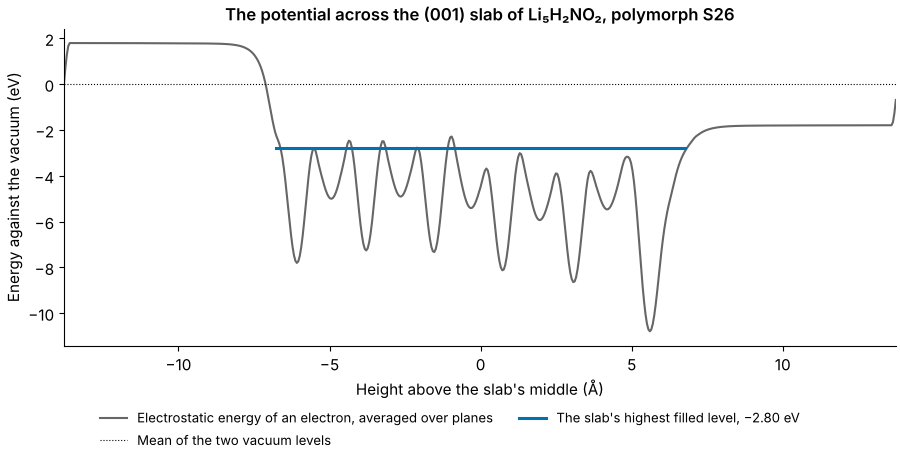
The potential across the (001) slab in r²SCAN+rVV10, with the slab's own highest filled level. The step at the cell's edge is the dipole correction.

VASP printed the potential at each atom's core, and the levels at the k-points of the slab's highest filled one and its lowest empty one:

```
 average (electrostatic) potential at core
       1 -37.9298       2 -37.9695       3 -37.8898       4 -37.8492       5 -37.8608
       6 -37.8807       7 -40.4940       8 -40.4702       9 -40.2424      10 -40.2360
      11 -40.4721      12 -40.4404      13 -43.4172      14 -43.4422      15 -43.5091
      16 -43.3763      17 -43.4895      18 -43.4454      19 -43.4052      20 -43.4450
      21 -43.3863      22 -43.4588      23 -43.4191      24 -43.4056      25 -43.9035
      26 -43.9182      27 -43.9097      28 -43.9095      29 -44.0162      30 -43.8992
      31 -44.7575      32 -44.7681      33 -44.4677      34 -44.5214      35 -44.4636
      36 -44.8174      37 -45.3913      38 -45.4157      39 -44.8636      40 -44.9003
      41 -45.2758      42 -47.0839      43-124.6708      44-124.6337      45-124.6287
      46-126.8941      47-127.2703      48-127.2658      49-122.0276      50-122.0166
      51-122.0129      52-122.2096      53-122.2100      54-122.2023      55-122.9049
      56-122.8492      57-122.8601      58-123.2049      59-123.2167      60-123.4852

 k-point     1 :       0.0000    0.0000    0.0000
  band No.  band energies     occupation 
    100      -1.4278      2.00000
    101      -1.3306      2.00000
    102      -0.2315      2.00000
    103      -0.0039      0.00000
    104       1.4867      0.00000
    105       2.3475      0.00000
```

The potential at each atom's core, in eV, is compared with that at the same site of the crystal. The atoms marked as inner give the shift between the two zeros, and the others show how far the face's influence reaches.

| Atom | Height (Å) | In the slab | In the crystal | Shift | Inner |
| --- | --- | --- | --- | --- | --- |
| H 3 | −6.75 | −37.890 | −37.252 | −0.637 |  |
| H 5 | −6.73 | −37.861 | −37.312 | −0.548 |  |
| H 1 | −6.72 | −37.930 | −37.332 | −0.598 |  |
| H 2 | −6.72 | −37.969 | −37.340 | −0.629 |  |
| H 4 | −6.71 | −37.849 | −37.236 | −0.614 |  |
| H 6 | −6.71 | −37.881 | −37.313 | −0.567 |  |
| N 43 | −6.09 | −124.671 | −124.102 | −0.569 |  |
| N 45 | −6.08 | −124.629 | −123.981 | −0.648 |  |
| N 44 | −6.07 | −124.634 | −124.088 | −0.546 |  |
| Li 13 | −4.98 | −43.417 | −42.533 | −0.885 |  |
| Li 14 | −4.97 | −43.442 | −42.565 | −0.877 |  |
| Li 17 | −4.92 | −43.489 | −42.588 | −0.902 |  |
| Li 15 | −4.92 | −43.509 | −42.938 | −0.571 |  |
| Li 18 | −4.92 | −43.445 | −42.580 | −0.866 |  |
| Li 16 | −4.89 | −43.376 | −42.525 | −0.852 |  |
| O 49 | −3.80 | −122.028 | −120.990 | −1.038 |  |
| O 50 | −3.78 | −122.017 | −120.977 | −1.040 |  |
| O 51 | −3.78 | −122.013 | −120.961 | −1.052 |  |
| Li 19 | −2.69 | −43.405 | −42.095 | −1.310 |  |
| Li 21 | −2.67 | −43.386 | −42.139 | −1.247 |  |
| Li 22 | −2.66 | −43.459 | −42.201 | −1.257 |  |
| Li 23 | −2.66 | −43.419 | −42.182 | −1.237 |  |
| Li 20 | −2.65 | −43.445 | −42.174 | −1.271 |  |
| Li 24 | −2.57 | −43.406 | −42.126 | −1.280 | yes |
| O 52 | −1.55 | −122.210 | −120.559 | −1.650 | yes |
| O 53 | −1.54 | −122.210 | −120.544 | −1.666 | yes |
| O 54 | −1.53 | −122.202 | −120.561 | −1.641 | yes |
| Li 25 | −0.39 | −43.904 | −41.715 | −2.189 | yes |
| Li 26 | −0.36 | −43.918 | −41.750 | −2.168 | yes |
| Li 27 | −0.35 | −43.910 | −41.711 | −2.198 | yes |
| Li 28 | −0.35 | −43.910 | −41.728 | −2.182 | yes |
| Li 29 | −0.34 | −44.016 | −41.839 | −2.177 | yes |
| Li 30 | −0.23 | −43.899 | −41.637 | −2.262 | yes |
| O 55 | 0.72 | −122.905 | −120.183 | −2.722 | yes |
| O 56 | 0.75 | −122.849 | −120.110 | −2.739 | yes |
| O 57 | 0.76 | −122.860 | −120.123 | −2.737 | yes |
| Li 31 | 1.87 | −44.758 | −41.495 | −3.262 | yes |
| Li 32 | 1.89 | −44.768 | −41.507 | −3.262 | yes |
| Li 33 | 1.91 | −44.468 | −41.175 | −3.293 | yes |
| Li 34 | 1.91 | −44.521 | −41.218 | −3.303 | yes |
| Li 35 | 1.91 | −44.464 | −41.178 | −3.285 | yes |
| Li 36 | 2.24 | −44.817 | −41.479 | −3.338 | yes |
| O 58 | 3.06 | −123.205 | −119.716 | −3.489 |  |
| O 59 | 3.07 | −123.217 | −119.718 | −3.499 |  |
| O 60 | 3.12 | −123.485 | −120.010 | −3.476 |  |
| Li 37 | 4.13 | −45.391 | −41.760 | −3.632 |  |
| Li 38 | 4.13 | −45.416 | −41.755 | −3.661 |  |
| Li 41 | 4.15 | −45.276 | −41.470 | −3.806 |  |
| Li 39 | 4.19 | −44.864 | −41.259 | −3.605 |  |
| Li 40 | 4.19 | −44.900 | −41.264 | −3.636 |  |
| N 46 | 5.43 | −126.894 | −123.197 | −3.697 |  |
| N 48 | 5.59 | −127.266 | −123.236 | −4.030 |  |
| N 47 | 5.61 | −127.270 | −123.235 | −4.035 |  |
| H 8 | 5.75 | −40.470 | −36.547 | −3.924 |  |
| H 7 | 5.80 | −40.494 | −36.544 | −3.950 |  |
| H 10 | 6.07 | −40.236 | −36.608 | −3.628 |  |
| H 9 | 6.07 | −40.242 | −36.608 | −3.635 |  |
| H 11 | 6.18 | −40.472 | −36.547 | −3.925 |  |
| H 12 | 6.18 | −40.440 | −36.548 | −3.893 |  |
| Li 42 | 6.53 | −47.084 | −42.344 | −4.740 |  |

The 19 inner atoms' mean shift is −2.492 eV, with a scatter of 0.036 about a slope that, if it went on, would drop 3.12 eV from the middle to a side.

No band edges are taken from this face, since its two sides differ, and its middle holds a field of about 0.5 V/Å, in a slab 14 Å thick. Its own highest filled level lies 4.60 and 1.01 eV under the vacuum below and above.

## Limits

The faces are clean and in vacuum. Water, adsorbates or another termination add dipoles, which would move these levels. Spin–orbit coupling is left out, and would move an edge that lies on a heavy element. (001) gives no band edges, since its two sides differ, and its middle holds a field of about 0.5 V/Å, in a slab 14 Å thick.
